# Raman spectrum: Sc2SnI8, polymorph F1

The nominal charges in Sc2SnI8 are Sc +3, Sn +2 and I -1.

The state of this polymorph that was run is F1-1.

## The Raman tensors

A vibration scatters light if it changes the polarisability. The modes are from r²SCAN+rVV10. Third-order perturbation theory in r²SCAN, in our DFT code, gives how a shift of each atom changes the cell's polarisability. It also gives an estimate of its own error.

It returned these slopes of the polarisability in Å², for a shift of each atom along each axis, and 0.465 Å² as its estimate of any one's error. They were then made to sum to zero over the atoms, and averaged over the symmetry.

| Atom | Shift | xx | yy | zz | yz | xz | xy |
| --- | --- | --- | --- | --- | --- | --- | --- |
| Sc1 | x | 0.0511 | 3.4846 | -4.3470 | -5.2765 | 2.9055 | -0.7189 |
| Sc1 | y | -1.2933 | 0.1565 | 1.7231 | -0.7340 | 0.3836 | -1.8731 |
| Sc1 | z | 3.1165 | -0.7462 | -4.9482 | 1.3956 | 1.9837 | 5.9982 |
| Sc2 | x | -0.2222 | -2.4669 | 3.8865 | 3.3971 | -4.1212 | 1.8718 |
| Sc2 | y | -2.9454 | -2.9900 | -5.5368 | 3.7957 | -0.3922 | 0.1789 |
| Sc2 | z | 9.4652 | 3.3732 | 22.4996 | -5.6683 | -0.8116 | -2.6548 |
| Sc3 | x | -0.0511 | -3.4846 | 4.3470 | 5.2765 | -2.9055 | 0.7189 |
| Sc3 | y | 1.2933 | -0.1565 | -1.7231 | 0.7340 | -0.3836 | 1.8731 |
| Sc3 | z | -3.1165 | 0.7462 | 4.9482 | -1.3956 | -1.9837 | -5.9982 |
| Sc4 | x | 0.2222 | 2.4669 | -3.8865 | -3.3971 | 4.1212 | -1.8718 |
| Sc4 | y | 2.9454 | 2.9900 | 5.5368 | -3.7957 | 0.3922 | -0.1789 |
| Sc4 | z | -9.4652 | -3.3732 | -22.4996 | 5.6683 | 0.8116 | 2.6548 |
| Sn1 | x | -0.7684 | 2.1144 | -1.0552 | -3.5128 | -6.4242 | 2.4414 |
| Sn1 | y | 2.5832 | 5.1201 | 3.5672 | -5.5220 | -7.5428 | 1.5849 |
| Sn1 | z | -3.9210 | -4.8004 | -21.4211 | 4.3202 | -2.3630 | 1.3764 |
| Sn2 | x | 0.7684 | -2.1144 | 1.0552 | 3.5128 | 6.4242 | -2.4414 |
| Sn2 | y | -2.5832 | -5.1201 | -3.5672 | 5.5220 | 7.5428 | -1.5849 |
| Sn2 | z | 3.9210 | 4.8004 | 21.4211 | -4.3202 | 2.3630 | -1.3764 |
| I1 | x | 8.0131 | 0.6741 | -3.8734 | 1.8635 | -0.0829 | 1.8115 |
| I1 | y | -4.5700 | 23.1316 | -3.4645 | 6.3076 | 5.1316 | -2.2673 |
| I1 | z | -9.5080 | 2.4652 | -15.8843 | 4.1888 | -10.7972 | 3.9952 |
| I2 | x | -3.9999 | -2.2930 | -1.2900 | 3.9067 | -3.2797 | -0.8514 |
| I2 | y | 2.8148 | 18.6859 | 9.2210 | 0.3252 | 4.2784 | -3.1012 |
| I2 | z | -1.9402 | 1.9702 | -7.9866 | 4.4476 | -1.4513 | 3.6510 |
| I3 | x | -6.1891 | 1.2062 | 6.2868 | -0.9278 | -1.1931 | -1.4872 |
| I3 | y | 7.7620 | -18.5079 | 9.0035 | -11.0608 | 0.1986 | 3.8265 |
| I3 | z | -6.4074 | -11.3878 | -10.8672 | 0.7049 | 13.1533 | 0.1575 |
| I4 | x | 11.5868 | 2.9310 | 1.3634 | 0.2746 | 0.5550 | 3.6764 |
| I4 | y | 8.5103 | 15.1458 | 4.6496 | 5.8421 | -0.2504 | 3.5017 |
| I4 | z | 1.6292 | 7.7241 | -4.6398 | -0.2879 | 1.3681 | 0.0466 |
| I5 | x | -0.0974 | 4.1870 | 3.3613 | -1.6630 | 6.6647 | -3.3791 |
| I5 | y | 3.3468 | -23.9505 | -4.2142 | 1.2681 | -4.6694 | 5.0327 |
| I5 | z | -2.4621 | -0.9441 | 6.2597 | -5.3135 | -1.6177 | -1.1202 |
| I6 | x | 0.3651 | -1.7533 | -5.4968 | -0.1390 | 7.2809 | -2.5969 |
| I6 | y | -2.8628 | 17.4745 | 5.6120 | 7.4564 | -4.2684 | 1.8313 |
| I6 | z | -5.5456 | 5.5264 | 17.0432 | 3.5991 | -2.9852 | -1.2647 |
| I7 | x | 6.1891 | -1.2062 | -6.2868 | 0.9278 | 1.1931 | 1.4872 |
| I7 | y | -7.7620 | 18.5079 | -9.0035 | 11.0608 | -0.1986 | -3.8265 |
| I7 | z | 6.4074 | 11.3878 | 10.8672 | -0.7049 | -13.1533 | -0.1575 |
| I8 | x | 3.1469 | -0.2934 | 4.6878 | 1.7996 | -2.0978 | 3.1614 |
| I8 | y | -0.4355 | -15.1517 | -7.5163 | -6.3619 | 1.9428 | -0.3264 |
| I8 | z | -3.4184 | -6.2686 | -15.6987 | -1.5159 | 5.0443 | 1.6173 |
| I9 | x | -3.1469 | 0.2934 | -4.6878 | -1.7996 | 2.0978 | -3.1614 |
| I9 | y | 0.4355 | 15.1517 | 7.5163 | 6.3619 | -1.9428 | 0.3264 |
| I9 | z | 3.4184 | 6.2686 | 15.6987 | 1.5159 | -5.0443 | -1.6173 |
| I10 | x | 0.0974 | -4.1870 | -3.3613 | 1.6630 | -6.6647 | 3.3791 |
| I10 | y | -3.3468 | 23.9505 | 4.2142 | -1.2681 | 4.6694 | -5.0327 |
| I10 | z | 2.4621 | 0.9441 | -6.2597 | 5.3135 | 1.6177 | 1.1202 |
| I11 | x | 3.9999 | 2.2930 | 1.2900 | -3.9067 | 3.2797 | 0.8514 |
| I11 | y | -2.8148 | -18.6859 | -9.2210 | -0.3252 | -4.2784 | 3.1012 |
| I11 | z | 1.9402 | -1.9702 | 7.9866 | -4.4476 | 1.4513 | -3.6510 |
| I12 | x | -0.3651 | 1.7533 | 5.4968 | 0.1390 | -7.2809 | 2.5969 |
| I12 | y | 2.8628 | -17.4745 | -5.6120 | -7.4564 | 4.2684 | -1.8313 |
| I12 | z | 5.5456 | -5.5264 | -17.0432 | -3.5991 | 2.9852 | 1.2647 |
| I13 | x | -11.5868 | -2.9310 | -1.3634 | -0.2746 | -0.5550 | -3.6764 |
| I13 | y | -8.5103 | -15.1458 | -4.6496 | -5.8421 | 0.2504 | -3.5017 |
| I13 | z | -1.6292 | -7.7241 | 4.6398 | 0.2879 | -1.3681 | -0.0466 |
| I14 | x | 11.2326 | 3.3185 | 2.2851 | 0.2122 | 1.3481 | 4.3593 |
| I14 | y | 9.0193 | 14.8812 | 3.8354 | 6.7684 | 0.8486 | 3.6262 |
| I14 | z | 2.6375 | 8.5494 | 1.5440 | -1.2697 | 2.2671 | 1.4174 |
| I15 | x | -11.2326 | -3.3185 | -2.2851 | -0.2122 | -1.3481 | -4.3593 |
| I15 | y | -9.0193 | -14.8812 | -3.8354 | -6.7684 | -0.8486 | -3.6262 |
| I15 | z | -2.6375 | -8.5494 | -1.5440 | 1.2697 | -2.2671 | -1.4174 |
| I16 | x | -8.0131 | -0.6741 | 3.8734 | -1.8635 | 0.0829 | -1.8115 |
| I16 | y | 4.5700 | -23.1316 | 3.4645 | -6.3076 | -5.1316 | 2.2673 |
| I16 | z | 9.5080 | -2.4652 | 15.8843 | -4.1888 | 10.7972 | -3.9952 |

Summing over the atoms with a mode's eigenvector, over the roots of the masses, gives its Raman tensor, in Å²/√amu. A degenerate mode has one for each partner.

| cm⁻¹ | Symmetry | xx | yy | zz | yz | xz | xy |
| --- | --- | --- | --- | --- | --- | --- | --- |
| 21.7 | Ag | 0.180 | 0.259 | 0.055 | -0.177 | 0.450 | -0.317 |
| 27.4 | Ag | -0.021 | 0.187 | 0.063 | 0.049 | 0.022 | 0.149 |
| 33.6 | Ag | 0.087 | -0.112 | 0.195 | 0.117 | 0.231 | -0.028 |
| 40.5 | Ag | 0.576 | 0.593 | -0.850 | 0.301 | 0.051 | 0.217 |
| 44.2 | Ag | 0.133 | 0.104 | -0.310 | 0.086 | -0.032 | 0.037 |
| 46.0 | Ag | -0.089 | 0.068 | -0.031 | -0.147 | 0.130 | -0.029 |
| 49.8 | Ag | 0.135 | 0.090 | -0.572 | 0.107 | 0.023 | 0.049 |
| 51.4 | Ag | -0.028 | 0.394 | 0.477 | -0.126 | -0.042 | -0.266 |
| 57.0 | Ag | -0.098 | 0.132 | -0.206 | -0.140 | -0.603 | 0.277 |
| 57.6 | Ag | -0.917 | 0.513 | -1.082 | 0.632 | 0.021 | 0.004 |
| 64.3 | Ag | 0.111 | 0.331 | -0.362 | -0.431 | -0.986 | 0.261 |
| 67.8 | Ag | 1.067 | -1.485 | 1.749 | -1.300 | -0.160 | -0.079 |
| 69.1 | Ag | -0.277 | 0.430 | -1.206 | 0.175 | 0.059 | -0.149 |
| 74.8 | Ag | -1.075 | 0.219 | -2.607 | 0.918 | -0.527 | 0.227 |
| 81.3 | Ag | -0.243 | -0.076 | 0.309 | 0.280 | -1.899 | 0.325 |
| 83.9 | Ag | -0.894 | 0.331 | -1.157 | 0.377 | 0.650 | -0.655 |
| 85.2 | Ag | 0.190 | -0.042 | 0.531 | 0.069 | -1.467 | 0.384 |
| 88.3 | Ag | -1.464 | 0.044 | 0.048 | 0.351 | 0.062 | -0.330 |
| 88.9 | Ag | -1.771 | 0.944 | -0.614 | 0.056 | -0.269 | -0.413 |
| 90.8 | Ag | -0.219 | -0.117 | -0.185 | 0.136 | -0.164 | -0.260 |
| 97.7 | Ag | 0.575 | -1.319 | 0.350 | -0.667 | 0.439 | 0.028 |
| 99.4 | Ag | -0.732 | 1.856 | -0.720 | 0.994 | 0.219 | -0.154 |
| 106.2 | Ag | -0.005 | -1.012 | 0.664 | 0.177 | 0.467 | 0.088 |
| 115.5 | Ag | -0.045 | 0.013 | 0.377 | 0.579 | 0.785 | -0.448 |
| 118.5 | Ag | 0.561 | 4.165 | 1.558 | 0.594 | -0.131 | -0.140 |
| 120.7 | Ag | -1.699 | -4.524 | -2.482 | -1.052 | -0.109 | -0.148 |
| 126.7 | Ag | 0.830 | -1.452 | -3.121 | 0.620 | 0.114 | 0.525 |
| 166.8 | Ag | -0.129 | 0.275 | -0.097 | -0.142 | 0.402 | 0.036 |
| 201.6 | Ag | -0.055 | 1.029 | -1.757 | -1.401 | 1.243 | -0.533 |
| 205.2 | Ag | -0.825 | -0.517 | -0.169 | 0.752 | -0.503 | -0.588 |
| 213.2 | Ag | 1.290 | -0.202 | -0.231 | 0.328 | 0.166 | 1.102 |
| 230.2 | Ag | -1.224 | -0.656 | -4.349 | 1.136 | 0.375 | 1.174 |
| 237.1 | Ag | 0.280 | 0.459 | 0.275 | -0.846 | 0.419 | -0.322 |

## The lines of a powder

A powder sees only a tensor's mean a and its anisotropy γ, summed in squares over any partners. The activity, here for each primitive cell, is 45a² + 7γ², and the depolarisation ratio is 3γ²/(45a² + 4γ²), which is 0.75 unless the mode keeps the whole symmetry. For the strongest line, at 121 cm⁻¹ (Ag), a² = 8.4207 and γ² = 9.8071 Å⁴/amu, so 45a² + 7γ² = 447.58. A line's area is the activity times (ν₀ − ν)⁴ (n + 1)/ν, where ν₀ is the laser's 18,797 cm⁻¹ and n is the mode's occupation, here 1.275 at 300 K. As the share of the light that is sent straight back, this line's is 699 × 10⁻⁹ per cm and steradian.

| cm⁻¹ | Symmetry | a² | γ² | Activity (Å⁴/amu) | Depolarisation | Area (strongest = 100) | Kinetic energy and motion |
| --- | --- | --- | --- | --- | --- | --- | --- |
| 21.7 | Ag | 0.0272 | 1.03 | 8.45 | 0.58 | 47.6 | I 82% |
| 27.4 | Ag | 0.0058 | 0.108 | 1.02 | 0.47 | 3.7 | I 93% |
| 33.6 | Ag | 0.0032 | 0.277 | 2.08 | 0.66 | 5.0 | I 72%, Sn 27% |
| 40.5 | Ag | 0.0113 | 2.48 | 17.9 | 0.71 | 30.1 | I 90% |
| 44.2 | Ag | 0.0006 | 0.214 | 1.52 | 0.73 | 2.2 | I 83%, Sn 17% |
| 46.0 | Ag | 0.0003 | 0.137 | 0.971 | 0.73 | 1.3 | I 98% |
| 49.8 | Ag | 0.0134 | 0.513 | 4.19 | 0.58 | 4.8 | I 93% |
| 51.4 | Ag | 0.0790 | 0.485 | 6.95 | 0.26 | 7.4 | I 93% |
| 57.0 | Ag | 0.0033 | 1.47 | 10.4 | 0.73 | 9.2 | I 85% |
| 57.6 | Ag | 0.246 | 3.51 | 35.6 | 0.42 | 30.8 | I 95% |
| 64.3 | Ag | 0.0007 | 4.05 | 28.4 | 0.75 | 20.0 | I 67%, Sn 28%; stretches Sn–I |
| 67.8 | Ag | 0.197 | 13.9 | 106 | 0.65 | 67.6 | I 84%, Sn 15% |
| 69.1 | Ag | 0.123 | 2.19 | 20.9 | 0.46 | 12.8 | I 76% |
| 74.8 | Ag | 1.33 | 9.52 | 127 | 0.29 | 67.3 | I 86% |
| 81.3 | Ag | 0 | 11.6 | 81.3 | 0.75 | 37.0 | I 87% |
| 83.9 | Ag | 0.329 | 4.87 | 48.9 | 0.43 | 21.0 | I 90% |
| 85.2 | Ag | 0.0512 | 7.16 | 52.5 | 0.69 | 21.9 | I 89% |
| 88.3 | Ag | 0.209 | 2.99 | 30.3 | 0.42 | 11.9 | I 91% |
| 88.9 | Ag | 0.231 | 6.31 | 54.6 | 0.53 | 21.1 | I 90% |
| 90.8 | Ag | 0.0301 | 0.347 | 3.78 | 0.38 | 1.4 | I 99% |
| 97.7 | Ag | 0.0172 | 5.13 | 36.7 | 0.72 | 12.0 | I 93% |
| 99.4 | Ag | 0.0182 | 9.84 | 69.7 | 0.73 | 22.0 | I 97% |
| 106.2 | Ag | 0.0138 | 2.91 | 21.0 | 0.71 | 5.9 | I 73%, Sn 26%; stretches Sn–I |
| 115.5 | Ag | 0.0132 | 3.61 | 25.9 | 0.72 | 6.2 | I 51%, Sn 45%; stretches Sn–I |
| 118.5 | Ag | 4.39 | 11.6 | 278 | 0.14 | 64.3 | I 95% |
| 120.7 | Ag | 8.42 | 9.81 | 448 | 0.07 | 100.0 | I 100% |
| 126.7 | Ag | 1.56 | 13.8 | 167 | 0.33 | 34.2 | I 65%, Sn 34%; stretches Sn–I |
| 166.8 | Ag | 0.0003 | 0.699 | 4.91 | 0.75 | 0.6 | Sc 78%, I 20%; stretches Sc–I |
| 201.6 | Ag | 0.0680 | 17.3 | 124 | 0.72 | 11.6 | Sc 82%; stretches Sc–I |
| 205.2 | Ag | 0.254 | 3.81 | 38.1 | 0.43 | 3.5 | Sc 84%; stretches Sc–I |
| 213.2 | Ag | 0.0818 | 6.32 | 47.9 | 0.65 | 4.1 | Sc 85%; stretches Sc–I |
| 230.2 | Ag | 4.31 | 20.3 | 336 | 0.22 | 25.3 | Sc 88%; stretches Sc–I |
| 237.1 | Ag | 0.114 | 3.01 | 26.2 | 0.53 | 1.9 | Sc 88%; stretches Sc–I |

The Raman tensors are static ones, which hold for a laser well below the crystal's electronic transitions. On its k-mesh, r²SCAN+rVV10 gives a gap of 1.90 eV and a smallest direct gap of 1.92 eV. The r²SCAN run for the field gives a gap of 1.90 eV on its own mesh. The laser's 2.33 eV is above every gap calculated here, so the crystal is likely to absorb the light and scatter it resonantly.

These gaps are only a guide to where absorption starts, since semilocal functionals tend to make gaps too small, a k-mesh can miss the band edges, and excitons are left out. The modes' frequencies and symmetries don't depend on the laser, but the strengths are those of scattering far from resonance, and a spectrum measured with this laser may have different ones.

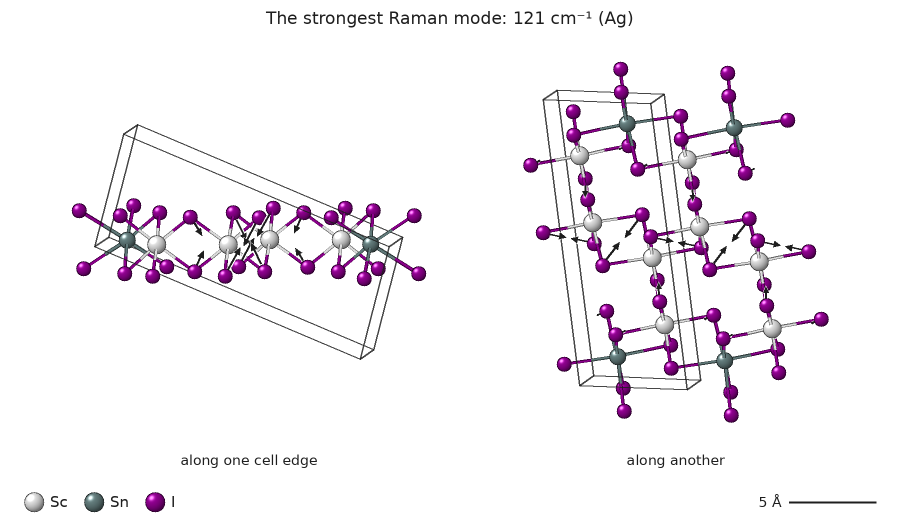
The strongest Raman mode of polymorph F1 of Sc2SnI8, at 121 cm⁻¹ (Ag). Its kinetic energy and motion: I 100%. The arrows give the atoms' displacements, much enlarged and seen along two edges of the cell. Those under 15% of the largest are left out.

With each line a Lorentzian of 6 cm⁻¹, an assumed width, the spectrum's peaks are as follows, in % of the tallest.

| cm⁻¹ | Height |
| --- | --- |
| 22 | 32.8 |
| 40 | 24.6 |
| 58 | 36.4 |
| 68 | 68.3 |
| 75 | 62.2 |
| 83 | 54.0 |
| 99 | 28.6 |
| 106 | 15.2 |
| 120 | 100.0 |
| 166 | 1.4 |
| 202 | 9.0 |
| 213 | 4.1 |
| 230 | 16.8 |

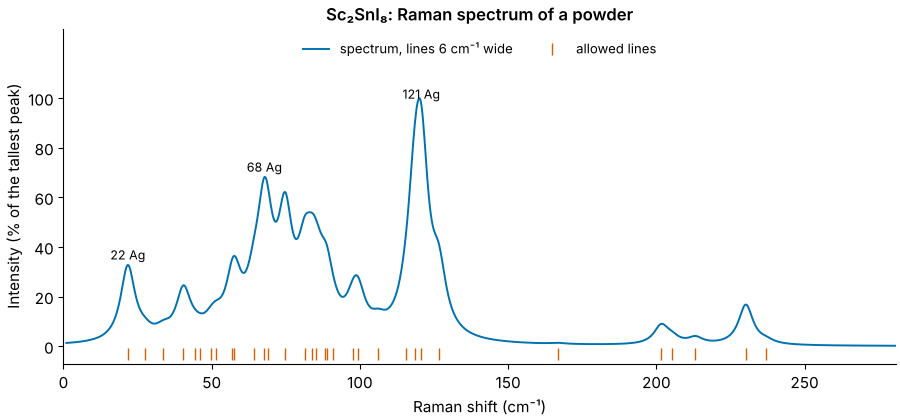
The Stokes Raman spectrum of a powder of polymorph F1 of Sc2SnI8, for a laser at 532 nm and 300 K, with resonance left out, with an assumed width of 6 cm⁻¹. The ticks mark every real line that symmetry allows.

## Error bars

The program's estimate of 0.465 Å² is 2% of the largest slope, 24 Å². An area goes as a slope's square, so the strongest lines' areas are within about 4%, and weak lines' less well.

The error bars are numerical, and rounded up. They leave out the functional's own error, which is usually the larger, and all effects of temperature.

```
Our DFT code, r²SCAN, the Raman tensors by third-order perturbation theory: 22 atoms (P-1 at rest), 4×4×2 k-points, 500 eV, 27 s on one NVIDIA H100 GPU
```

## Limits

The polarisability is the static one. Widths are assumed, and overtones and longitudinal lines are left out.
